# The electronic properties of each polymorph of LuGa2W3

LuGa2W3 is treated as an alloy, with no charges. A search with a learned interatomic potential found its low states, of which a few were chosen to stand for the rest. The states were relaxed in DFT (VASP 6.6.1, r²SCAN+rVV10, PAW, a cutoff of 600 eV, no spin-orbit coupling and no U), keeping their symmetry. They were picked by the potential's energies, as the lowest states of the close polymorphs and of some unlike ones, so some low states are left out. The relaxations used a coarser k-mesh than the final energies and bands. A structure is given by its space group, its conventional cell in Å and degrees, and one atom of each site, with its Wyckoff position and fractional coordinates. Wave vectors and meshes refer to the primitive cell that was calculated, which isn't always the one printed. An atom's neighbours are those within 1.2 times the distance of its nearest, with each distance scaled by the two atoms' covalent radii, and any within the sum of those radii.

The states, with their space group (at a looser tolerance than in the listed structures), their energy in meV per atom above the lowest in DFT and in the learned potential, their volume in Å³/atom, and their r²SCAN+rVV10 gap in eV:
S1 (an ordered state), P21/m: 0.0, 0.0, 17.09, metal
S2 (an ordered state), Cmcm: +1.1, +1.7, 17.09, metal
S3 (an ordered state), P-1: +4.2, +3.5, 17.10, metal
S4 (an ordered state), C2/m: +4.4, +5.4, 17.08, metal

The polymorphs in DFT, with the static energy of the lowest state calculated for each, in meV per atom above the lowest of all and then against the competing mixture:
S1: 0.0, +89.7
S2: +1.1, +90.8
S3: +4.2, +94.0
S4: +4.4, +94.1
Of the potential's leading polymorphs, S7 and S10 have no DFT result.
In static DFT LuGa2W3 lies 89.7 meV/atom above LuGa2 and W, which are DFT's lowest mixture of the solids that the potential put in a mixture at any temperature. With the potential's free energies shifted by DFT, the lowest polymorph with DFT and its free energy above the products in meV per atom are S1 at +91.3 at 100 K, S1 at +93.1 at 300 K, S1 at +94.6 at 450 K, S1 at +96.1 at 600 K and S1 at +99.2 at 900 K. On that basis, at 100, 300, 450, 600 and 900 K LuGa2W3 is unstable, and would split into LuGa2 and W.

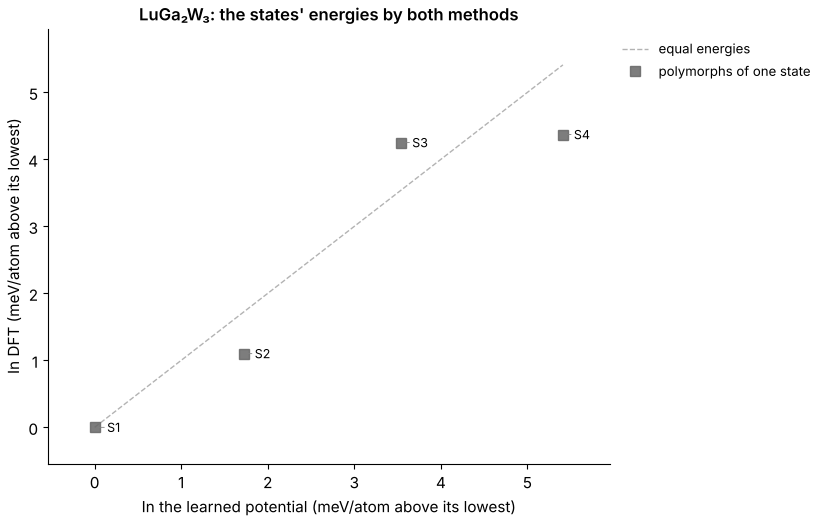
The static energies of the 4 states relaxed in r²SCAN+rVV10 against the learned potential's, by polymorph. Both put S1 lowest. After a common shift the two differ by 0.7 meV/atom, as a root mean square.

## Each polymorph's properties

The polymorphs' properties are for static structures, with no thermal expansion and no shift of the gap by vibrations.

Polymorph S1, which is taken as one ordered structure:
volume: 17.09 Å³/atom
share that is metallic: 1.00
r²SCAN+rVV10 gap: 0.000 eV
density of states at the Fermi level: 0.238 per eV and atom

Polymorph S2, which is taken as one ordered structure:
volume: 17.09 Å³/atom
share that is metallic: 1.00
r²SCAN+rVV10 gap: 0.000 eV
density of states at the Fermi level: 0.270 per eV and atom

Polymorph S3, which is taken as one ordered structure:
volume: 17.10 Å³/atom
share that is metallic: 1.00
r²SCAN+rVV10 gap: 0.000 eV
density of states at the Fermi level: 0.269 per eV and atom

Polymorph S4, which is taken as one ordered structure:
volume: 17.08 Å³/atom
share that is metallic: 1.00
r²SCAN+rVV10 gap: 0.000 eV
density of states at the Fermi level: 0.258 per eV and atom

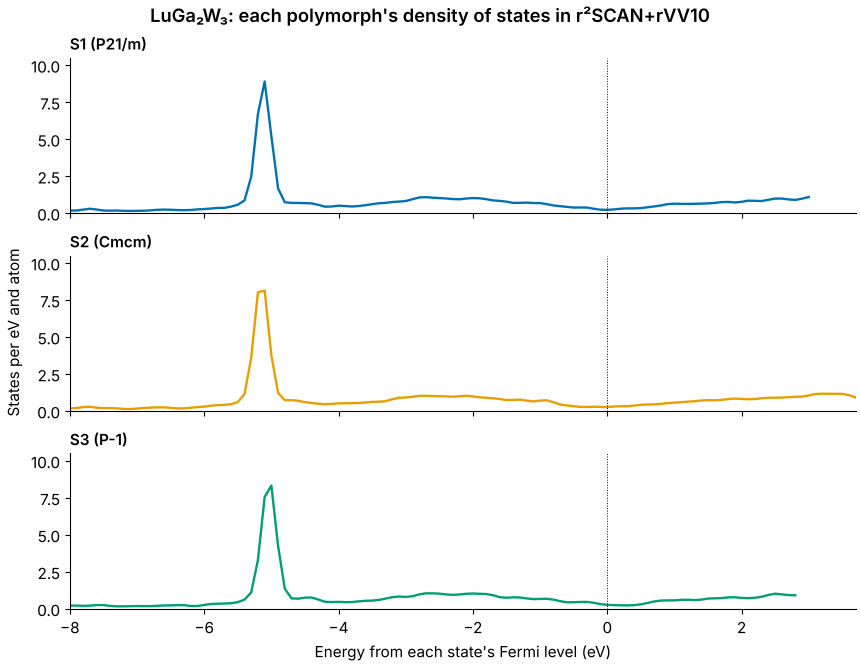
The density of states of S1, S2 and S3, the lowest 3 polymorphs in the potential at 300 K that have DFT. Each state's Fermi level is put at 0, and each is smeared by 0.1 eV.
